# Local structure and the atoms' vibrations: Be2VBr8, polymorph S69

The nominal charges in Be2VBr8 are Be +2, V +4 and Br -1.

The phonons here are calculated in the learned interatomic potential that was used for the structure search.

Total scattering and X-ray absorption fine structure see distances between atoms, blurred by vibration. Neighbours tend to move together, so the blur is less than their separate motions would give. For two atoms joined by the unit vector d, the mean square relative displacement is σ² = d·U₁·d + d·U₂·d − 2⟨(d·u₁)(d·u₂)⟩, where U is an atom's own mean square displacement and the last term is summed over all the phonons with their phases.

## Polymorph S69

The phonons are the learned potential's, from a supercell of 1320 atoms and a mesh of 16×12×8 wave vectors. Distances are those of its static structure, with no thermal expansion.

### Near contacts

Each row is a set of contacts that symmetry makes equal, in the first shell of its two elements. Two elements are listed if their shortest distance is within 1.25 times the larger of their nearest-neighbour distances. A shell ends at the widest gap in their distances that begins within 1.35 times the shortest. σ² is in Å². The last column is the share of the two atoms' separate motion at 300 K that their moving together removes.

| Pair | Length (Å) | In the primitive cell | σ² at 20 K | σ² at 100 K | σ² at 200 K | σ² at 300 K | σ² at 450 K | σ² at 600 K | Correlation |
| --- | --- | --- | --- | --- | --- | --- | --- | --- | --- |
| Be–Br | 2.178 | 2 | 0.0044 | 0.0045 | 0.0050 | 0.0059 | 0.0077 | 0.0096 | 88% |
| Be–Br | 2.179 | 2 | 0.0044 | 0.0045 | 0.0050 | 0.0060 | 0.0077 | 0.0097 | 88% |
| Be–Br | 2.179 | 2 | 0.0044 | 0.0045 | 0.0050 | 0.0060 | 0.0077 | 0.0097 | 88% |
| Be–Br | 2.180 | 2 | 0.0045 | 0.0046 | 0.0051 | 0.0060 | 0.0078 | 0.0097 | 88% |
| V–Br | 2.279 | 2 | 0.0015 | 0.0016 | 0.0019 | 0.0023 | 0.0031 | 0.0040 | 96% |
| V–Br | 2.281 | 2 | 0.0015 | 0.0016 | 0.0019 | 0.0023 | 0.0032 | 0.0041 | 96% |

Where a shell is narrow, a measurement sees its thermal σ² and the static variance of its lengths added together. By kind, and split at any gap of over 0.2 Å, these are:

| Pair | Contacts in the primitive cell | Mean length (Å) | Static variance (Å²) | Thermal σ² at 20 K (Å²) | At 300 K | Range of lengths (Å) | Range of σ² at 300 K |
| --- | --- | --- | --- | --- | --- | --- | --- |
| Be–Br | 8 | 2.179 | 0.0000 | 0.0044 | 0.0060 | 2.178 to 2.180 | 0.0059 to 0.0060 |
| V–Br | 4 | 2.280 | 0.0000 | 0.0015 | 0.0023 | 2.279 to 2.281 | 0.0023 to 0.0023 |

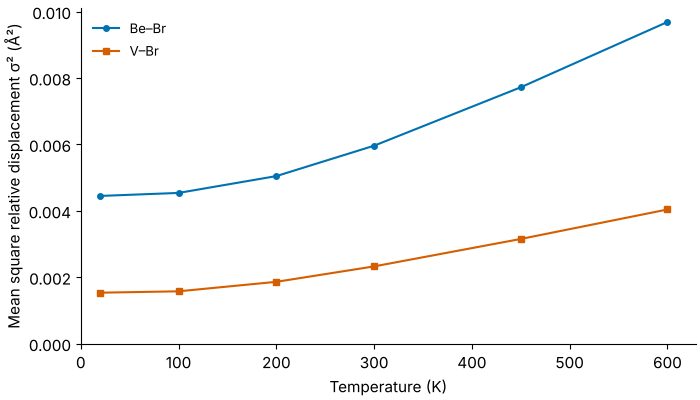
The mean σ² of each kind of near contact in S69. A stiff bond has a small value that rises slowly.

### Pair distribution

Every pair within 13.5 Å adds a Gaussian of variance σ² at its distance. With ρᵢⱼ(r) the pairs of two elements per Å and per atom, each counted from both of its atoms, ρ the atoms per Å³ and w an element's weight, G(r) = Σ wᵢ·wⱼ·ρᵢⱼ(r)/(⟨w⟩²·r) − 4πr·ρ. Here ρ = 1/28.921. For X-rays w is taken as the atomic number, and for neutrons it is the natural element's scattering length in pymatgen's table. That length is negative for V, whose pairs with the other elements give negative peaks. At 300 K, in 1/Å²:

| r (Å) | X-rays | neutrons |
| --- | --- | --- |
| 1.20 | −0.52 | −0.52 |
| 1.30 | −0.56 | −0.56 |
| 1.40 | −0.61 | −0.61 |
| 1.50 | −0.65 | −0.65 |
| 1.60 | −0.70 | −0.70 |
| 1.70 | −0.74 | −0.74 |
| 1.80 | −0.78 | −0.78 |
| 1.90 | −0.82 | −0.82 |
| 2.00 | −0.82 | −0.53 |
| 2.10 | −0.54 | 1.90 |
| 2.20 | 0.32 | 3.36 |
| 2.30 | 1.58 | 0.11 |
| 2.40 | −0.92 | −0.98 |
| 2.50 | −1.09 | −1.04 |
| 2.60 | −1.13 | −0.86 |
| 2.70 | −1.16 | −0.50 |
| 2.80 | −1.21 | −0.54 |
| 2.90 | −1.25 | −0.97 |
| 3.00 | −1.30 | −1.25 |
| 3.10 | −1.32 | −1.32 |
| 3.20 | −1.24 | −1.28 |
| 3.30 | −0.64 | −0.84 |
| 3.40 | 0.16 | −0.25 |
| 3.50 | 1.09 | 0.45 |
| 3.60 | 2.98 | 1.86 |
| 3.70 | 3.93 | 2.57 |
| 3.80 | 3.38 | 2.16 |
| 3.90 | 2.54 | 1.53 |
| 4.00 | 1.81 | 1.03 |
| 4.10 | 1.07 | 0.59 |
| 4.20 | 0.38 | 0.34 |
| 4.30 | −0.10 | 0.53 |
| 4.40 | −0.34 | 0.97 |
| 4.50 | −0.50 | 0.93 |
| 4.60 | −0.71 | 0.18 |
| 4.70 | −0.97 | −0.65 |
| 4.80 | −1.20 | −1.17 |
| 4.90 | −1.34 | −1.43 |
| 5.00 | −1.34 | −1.50 |
| 5.10 | −1.20 | −1.43 |
| 5.20 | −0.98 | −1.26 |
| 5.30 | −0.72 | −0.98 |
| 5.40 | −0.52 | −0.64 |
| 5.50 | −0.46 | −0.37 |
| 5.60 | −0.59 | −0.33 |
| 5.70 | −0.81 | −0.40 |
| 5.80 | −1.01 | −0.44 |
| 5.90 | −1.13 | −0.48 |
| 6.00 | −1.13 | −0.55 |
| 6.10 | −0.90 | −0.57 |
| 6.20 | −0.31 | −0.33 |
| 6.30 | 0.72 | 0.29 |
| 6.40 | 1.96 | 1.16 |
| 6.50 | 2.85 | 1.86 |
| 6.60 | 3.09 | 2.09 |
| 6.70 | 2.79 | 1.93 |
| 6.80 | 2.13 | 1.56 |
| 6.90 | 1.29 | 1.13 |
| 7.00 | 0.42 | 0.69 |
| 7.10 | −0.33 | 0.16 |
| 7.20 | −0.86 | −0.48 |
| 7.30 | −1.10 | −0.99 |
| 7.40 | −1.05 | −1.17 |
| 7.50 | −0.80 | −1.02 |
| 7.60 | −0.50 | −0.71 |
| 7.70 | −0.28 | −0.38 |
| 7.80 | −0.20 | −0.11 |
| 7.90 | −0.21 | 0.11 |
| 8.00 | −0.23 | 0.30 |

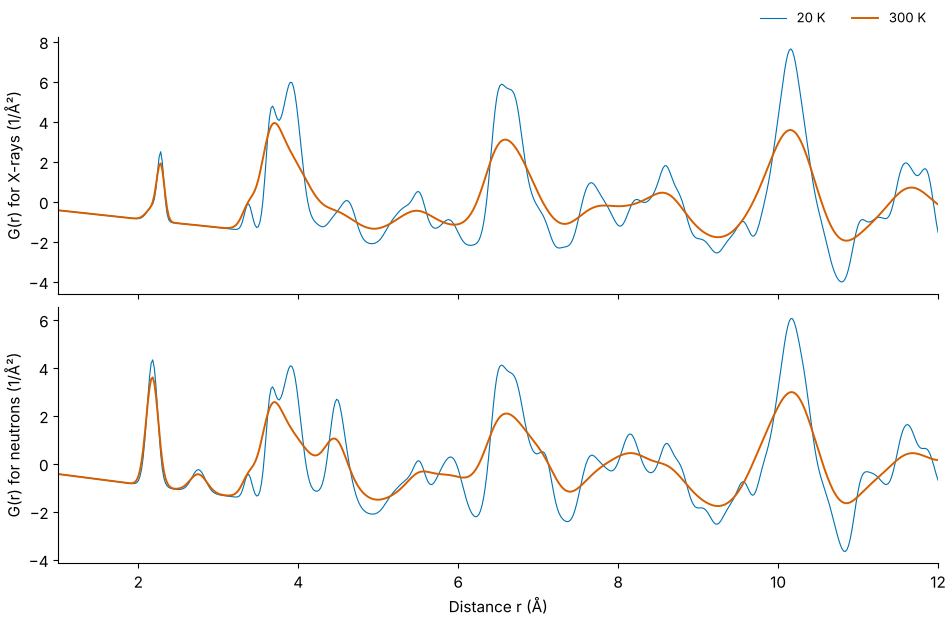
The reduced pair distribution function of S69 at 20 and 300 K, weighted for X-rays and for neutrons. The peaks' widths come from harmonic vibration alone, with no instrument's blur.

### Kinetic energies and isotopes

An atom's kinetic energy K is half of its share of every mode's energy, and its mean force constant is its mass times its mean square angular frequency. K exceeds the classical 3kT/2 by an amount that, when hot, goes as the force constant over the mass, so among one element's sites the stiffest draws the heavy isotopes most. Modes too soft to count elsewhere are given their classical energy here. For a nominal isotope one unit heavier than the element's mean mass m, whether or not it has one, ln β = (K/kT − 3/2)/(m + 1), to first order in the mass. For the first site below at 300 K that is (55.055/25.852 − 1.5)/(9.01 + 1) = 62.89×10⁻³. Between two phases at equilibrium the difference of their 1000 ln β is the vibrational part of the fractionation, per thousand. In the heaviest elements the nucleus's size matters more.

| Element | Atoms | Nearest neighbour (Å) | K at 20 K (meV) | K at 300 K | K at 600 K | Force constant (N/m) | 1000 ln β at 300 K | At 600 K |
| --- | --- | --- | --- | --- | --- | --- | --- | --- |
| Be | 1 | 2.178 | 44.248 | 55.055 | 86.286 | 128 | 62.89 | 16.86 |
| Be | 1 | 2.179 | 44.227 | 55.041 | 86.278 | 128 | 62.83 | 16.85 |
| V | 1 | 2.279 | 26.726 | 46.079 | 81.351 | 311 | 5.44 | 1.41 |
| Br | 2 | 2.279 | 9.013 | 40.067 | 78.218 | 85 | 0.62 | 0.16 |
| Br | 2 | 2.281 | 8.974 | 40.057 | 78.213 | 84 | 0.61 | 0.16 |
| Br | 2 | 2.178 | 10.744 | 40.229 | 78.302 | 96 | 0.69 | 0.18 |
| Br | 2 | 2.179 | 10.734 | 40.223 | 78.299 | 95 | 0.69 | 0.18 |

## Limits

As a test, six supercells were drawn from the harmonic phonons' own distribution of displacements, with zero-point motion. This is the rms force that the harmonic constants miss in them, as a share of the whole, at the first of 100, 300 and 600 K where it passes 40%. The test's supercell is smaller than the phonons', and has harmonic constants of its own. A large share need not shift an element's mean frequency much.

| T (K) | All atoms of S69 | Be | V | Br |
| --- | --- | --- | --- | --- |
| 600 | 51% | 37% | 50% | 54% |

The motion is harmonic, so the peaks are symmetric. These values have no error bar of their own. The potential has no spins, so magnetic order, its heat capacity and its coupling to the lattice are left out. In S69 51% of the rms force at 600 K isn't harmonic, so its values at that temperature and above are rough. No separate long-range electric term is added to the phonons, so the splitting of longitudinal from transverse optical modes is missing at Γ and rough near it.
